# The orderings of Ca3Cr2Ga2O3F18 on framework F3

The nominal charges in Ca3Cr2Ga2O3F18 are Ca +2, Cr +6, Ga +3, O -2 and F -1. This lists ways in which its elements can be arranged on one framework, each relaxed, atoms and cell together. These energies come from a learned interatomic potential, not from DFT, and are for static structures at zero pressure.

Framework F3 was taken from state S15. In its cell of 56 atoms, Cr and Ga share sites, which gives 70 arrangements. With the shared sites taken as alike it has space group P1, and 2 symmetry operations map the cell on itself. Symmetry leaves 38 distinct ones, and all were relaxed.

The mean cell, in Å and degrees: a 7.639, b 9.102, c 11.466, α 109.9, β 92.4, γ 92.4
Its other atoms, in fractional coordinates:
Ca 0.726 0.296 0.706
Ca 0.948 0.716 0.832
Ca 0.015 0.429 0.326
Ca 0.226 0.795 0.206
Ca 0.448 0.217 0.332
Ca 0.515 0.929 0.825
O 0.788 0.759 0.205
O 0.288 0.377 0.680
O 0.999 0.862 0.562
O 0.287 0.259 0.705
O 0.790 0.878 0.181
O 0.498 0.362 0.063
F 0.764 0.797 0.698
F 0.821 0.248 0.380
F 0.960 0.215 0.594
F 0.952 0.449 0.834
F 0.940 0.210 0.140
F 0.114 0.542 0.168
F 0.101 0.644 0.659
F 0.204 0.635 0.434
F 0.018 0.961 0.949
F 0.156 0.248 0.405
F 0.081 0.943 0.365
F 0.772 0.991 0.438
F 0.712 0.514 0.663
F 0.534 0.188 0.524
F 0.321 0.923 0.532
F 0.857 0.586 0.476
F 0.238 0.928 0.741
F 0.596 0.762 0.464
F 0.264 0.297 0.197
F 0.322 0.747 0.879
F 0.461 0.716 0.095
F 0.452 0.950 0.334
F 0.440 0.711 0.640
F 0.615 0.042 0.668
F 0.602 0.144 0.159
F 0.704 0.134 0.934
F 0.517 0.462 0.449
F 0.656 0.748 0.905
F 0.580 0.444 0.864
F 0.272 0.492 0.939
F 0.211 0.013 0.163
F 0.034 0.688 0.024
F 0.821 0.423 0.032
F 0.357 0.085 0.976
F 0.738 0.428 0.241
F 0.096 0.261 0.964
The shared sites:
1 0.653 0.629 0.558
2 0.965 0.123 0.427
3 0.548 0.971 0.494
4 0.203 0.776 0.591
5 0.154 0.128 0.058
6 0.466 0.624 0.928
7 0.048 0.471 0.994
8 0.704 0.275 0.091

Each line gives the elements on the shared sites in that order, the space group before relaxing if it isn't P1, the number of arrangements that symmetry makes the same as this one, the relaxed volume in Å³/atom, and the energy in meV per atom above the lowest state of Ca3Cr2Ga2O3F18 that the search found. 

Cr Ga Ga Cr Ga Cr Ga Cr, ×2, 13.30, +14.5
Ga Ga Cr Cr Ga Ga Cr Cr, ×1, 13.25, +3.1
Cr Ga Ga Cr Ga Ga Cr Cr, ×2, 13.28, +3.0
Cr Ga Ga Ga Ga Cr Cr Cr, ×2, 13.38, +60.7
Cr Cr Cr Ga Ga Cr Ga Ga, ×2, 13.43, +116.5
Cr Ga Cr Ga Cr Ga Cr Ga, ×1, 13.43, +95.7
Cr Cr Ga Ga Cr Ga Ga Cr, ×2, 13.36, +59.8
Ga Ga Cr Ga Ga Cr Cr Cr, ×2, 13.36, +60.8
Cr Cr Cr Ga Ga Ga Cr Ga, ×2, 13.42, +106.3
Cr Cr Ga Ga Cr Ga Cr Ga, ×2, 13.44, +106.1
Ga Cr Ga Ga Ga Cr Cr Cr, ×2, 13.36, +71.3
Cr Ga Cr Ga Cr Ga Ga Cr, ×2, 13.36, +49.4
Cr Cr Ga Ga Cr Cr Ga Ga, ×1, 13.44, +116.4
Ga Ga Ga Ga Cr Cr Cr Cr, ×2, 13.38, +60.6
Cr Cr Cr Ga Ga Ga Ga Cr, ×2, 13.33, +60.3
Cr Ga Ga Cr Ga Cr Cr Ga, ×2, 13.33, +59.8
Ga Cr Ga Cr Ga Cr Ga Cr, ×1, 13.31, +26.4
Ga Cr Ga Cr Ga Ga Cr Cr, ×2, 13.29, +14.8
Ga Cr Cr Ga Ga Ga Cr Cr, ×2, 13.31, +60.2
Cr Ga Ga Ga Cr Cr Ga Cr, ×2, 13.40, +60.6
Cr Cr Ga Ga Ga Ga Cr Cr, ×2, 13.34, +60.2
Ga Cr Cr Ga Ga Cr Ga Cr, ×2, 13.35, +71.4
Cr Ga Ga Ga Cr Ga Cr Cr, ×2, 13.37, +49.4
Cr Ga Cr Ga Ga Cr Cr Ga, ×2, 13.42, +106.0
Cr Cr Ga Ga Ga Cr Ga Cr, ×2, 13.37, +71.2
Cr Ga Cr Cr Ga Ga Cr Ga, ×2, 13.34, +49.2
Cr Cr Ga Cr Ga Ga Ga Cr, ×2, 13.31, +14.8
Cr Ga Ga Cr Cr Ga Ga Cr, ×1, 13.30, +2.9
Cr Cr Ga Cr Ga Ga Cr Ga, ×2, 13.38, +60.7
Cr Ga Cr Cr Ga Ga Ga Cr, ×2, 13.28, +3.0
Ga Ga Ga Cr Ga Cr Cr Cr, ×2, 13.28, +15.0
Cr Cr Ga Cr Ga Cr Ga Ga, ×2, 13.38, +70.9
Cr Ga Cr Ga Ga Ga Cr Cr, ×2, 13.34, +49.5
Cr Ga Ga Ga Cr Cr Cr Ga, ×2, 13.44, +106.2
Cr Cr Ga Ga Ga Cr Cr Ga, ×2, 13.43, +116.5
Cr Ga Cr Ga Ga Cr Ga Cr, ×2, 13.38, +60.7
Ga Cr Ga Ga Cr Ga Cr Cr, ×2, 13.34, +59.7
Ga Cr Cr Ga Ga Cr Cr Ga, ×1, 13.41, +116.6

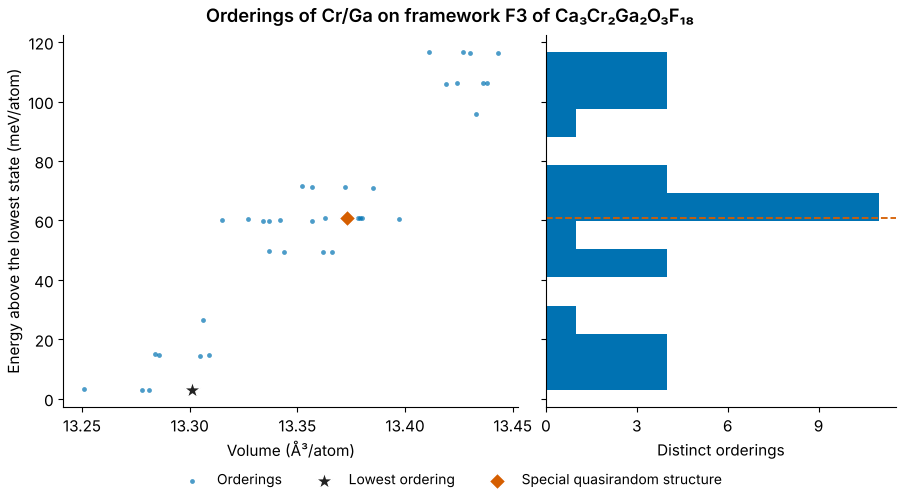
The 38 distinct orderings of Cr/Ga in the 56-atom cell of framework F3 lie from +2.9 to +116.6 meV/atom once relaxed. The special quasirandom structure lies at +60.7. The mean over all arrangements is +60.3.
